# The orderings of Ru5W3O20 on framework F1

The nominal charges in Ru5W3O20 are Ru +5, W +5 and O -2. This lists ways in which its elements can be arranged on one framework, each relaxed, atoms and cell together. These energies come from a learned interatomic potential, not from DFT, and are for static structures at zero pressure.

Framework F1 was taken from state S1. In its cell of 56 atoms, Ru and W share sites, which gives 8008 arrangements. With the shared sites taken as alike it has space group C2221, and 8 symmetry operations map the cell on itself. Symmetry leaves 1066 distinct ones, and all were relaxed.

The mean cell, in Å and degrees: a 8.805, b 8.806, c 9.334, α 74.7, β 74.7, γ 110.2
Its other atoms, in fractional coordinates:
O 0.236 0.544 0.716
O 0.887 0.394 0.768
O 0.105 0.612 0.982
O 0.456 0.764 0.784
O 0.671 0.580 0.772
O 0.171 0.079 0.021
O 0.921 0.829 0.478
O 0.308 0.429 0.971
O 0.771 0.466 0.536
O 0.035 0.729 0.713
O 0.572 0.693 0.529
O 0.072 0.192 0.278
O 0.271 0.966 0.787
O 0.956 0.264 0.533
O 0.388 0.895 0.518
O 0.736 0.044 0.967
O 0.606 0.113 0.732
O 0.421 0.330 0.729
O 0.807 0.928 0.222
O 0.534 0.229 0.964
O 0.237 0.545 0.216
O 0.887 0.394 0.268
O 0.106 0.612 0.482
O 0.455 0.762 0.283
O 0.671 0.579 0.272
O 0.171 0.078 0.521
O 0.921 0.828 0.980
O 0.308 0.428 0.471
O 0.770 0.465 0.036
O 0.035 0.729 0.214
O 0.572 0.692 0.028
O 0.070 0.192 0.779
O 0.270 0.965 0.286
O 0.955 0.263 0.034
O 0.388 0.894 0.018
O 0.737 0.045 0.467
O 0.604 0.113 0.233
O 0.421 0.330 0.229
O 0.808 0.929 0.721
O 0.535 0.230 0.464
The shared sites:
1 0.956 0.044 0.499
2 0.887 0.615 0.625
3 0.458 0.544 0.749
4 0.104 0.395 0.125
5 0.739 0.262 0.500
6 0.239 0.761 0.750
7 0.385 0.114 0.875
8 0.604 0.897 0.375
9 0.955 0.042 0.002
10 0.886 0.613 0.123
11 0.459 0.543 0.249
12 0.104 0.394 0.626
13 0.738 0.260 0.000
14 0.238 0.762 0.250
15 0.386 0.114 0.377
16 0.605 0.898 0.873

Each line gives the elements on the shared sites in that order, the space group before relaxing if it isn't P1, the number of arrangements that symmetry makes the same as this one, the relaxed volume in Å³/atom, and the energy in meV per atom above the lowest state of Ru5W3O20 that the search found. These are the 100 lowest of the 1066, in no order.

Ru W Ru Ru W Ru W Ru Ru W Ru Ru W Ru Ru W, ×8, 10.76, +5.9
Ru Ru W W Ru Ru W Ru Ru W Ru Ru W Ru W Ru, ×8, 10.78, +10.0
Ru Ru Ru Ru Ru W W Ru Ru W Ru W Ru W W Ru, ×8, 10.76, +9.2
Ru Ru Ru Ru W W W Ru Ru W Ru Ru W Ru W Ru, ×8, 10.78, +8.8
Ru Ru W W W Ru Ru Ru Ru W Ru Ru W Ru Ru W, ×8, 10.74, +11.4
W Ru Ru W Ru Ru Ru W Ru W W Ru W Ru Ru Ru, ×8, 10.75, +11.8
Ru Ru W Ru Ru Ru Ru W W Ru W W Ru W Ru Ru, ×8, 10.77, +11.1
W Ru W Ru Ru Ru Ru Ru W Ru Ru W Ru W Ru W, C2, ×4, 10.76, +11.1
Ru Ru W W Ru W Ru Ru W Ru W W Ru Ru Ru Ru, ×8, 10.77, +7.4
Ru Ru W Ru Ru Ru Ru Ru W Ru W W Ru W W Ru, ×8, 10.77, +11.6
W Ru Ru W Ru Ru W Ru Ru W Ru W W Ru Ru Ru, ×8, 10.77, +11.8
W Ru Ru W W Ru W Ru Ru Ru Ru W W Ru Ru Ru, ×8, 10.74, +11.9
W Ru Ru W Ru Ru W Ru Ru W Ru Ru W W Ru Ru, ×8, 10.77, +11.6
W Ru W W Ru Ru W Ru Ru Ru Ru W W Ru Ru Ru, ×8, 10.76, +9.5
Ru Ru Ru W W Ru W Ru Ru W Ru W W Ru Ru Ru, ×8, 10.73, +11.4
Ru Ru Ru W Ru Ru W Ru Ru W W Ru W Ru Ru W, ×8, 10.75, +11.0
W W Ru Ru Ru Ru W Ru Ru W Ru Ru W Ru Ru W, ×8, 10.78, +11.5
W Ru Ru Ru Ru Ru W Ru Ru Ru Ru Ru W W W W, ×8, 10.75, +12.3
Ru Ru W W W Ru W Ru Ru Ru Ru Ru W Ru W Ru, ×8, 10.76, +11.2
W Ru Ru Ru Ru Ru W W Ru Ru Ru Ru W W Ru W, ×8, 10.75, +12.0
Ru Ru Ru Ru Ru Ru W Ru Ru W Ru Ru W W W W, ×8, 10.77, +11.8
Ru Ru Ru Ru W Ru W Ru Ru Ru Ru W W Ru W W, ×8, 10.74, +11.4
Ru Ru W W Ru Ru Ru Ru Ru W W Ru W Ru Ru W, ×8, 10.75, +10.4
W Ru Ru Ru Ru Ru W Ru Ru W W Ru W Ru Ru W, ×8, 10.78, +6.3
Ru W Ru Ru Ru W Ru Ru Ru Ru Ru W W W W Ru, ×8, 10.74, +11.8
W W Ru Ru W Ru Ru Ru Ru W Ru Ru W Ru Ru W, ×8, 10.76, +12.1
W Ru W W Ru Ru Ru Ru Ru Ru W Ru W Ru Ru W, ×4, 10.77, +11.6
Ru Ru W W Ru W Ru Ru Ru W Ru Ru W Ru Ru W, ×8, 10.73, +11.8
W Ru W W Ru Ru Ru Ru Ru W Ru Ru W Ru W Ru, ×8, 10.78, +10.2
Ru Ru W Ru W Ru W Ru Ru W Ru Ru W Ru W Ru, ×8, 10.78, +9.7
W Ru W W W Ru Ru Ru Ru Ru Ru W W Ru Ru Ru, ×8, 10.74, +10.5
W Ru W W Ru Ru Ru Ru Ru W W Ru Ru Ru Ru W, ×8, 10.79, +11.1
Ru Ru Ru W Ru Ru Ru Ru W Ru W W Ru W W Ru, ×8, 10.74, +11.4
Ru Ru Ru W W Ru W Ru Ru Ru W Ru W Ru W Ru, ×8, 10.75, +12.1
W Ru Ru Ru W Ru W Ru Ru W W Ru Ru Ru Ru W, ×8, 10.77, +11.5
Ru Ru Ru W W Ru W Ru Ru W Ru Ru W Ru Ru W, ×4, 10.74, +10.6
Ru Ru W Ru W Ru Ru W Ru Ru Ru Ru W Ru W W, ×8, 10.74, +11.6
Ru W W Ru Ru Ru Ru W Ru Ru W W Ru W Ru Ru, ×8, 10.75, +11.7
W Ru W W W Ru Ru Ru Ru W Ru Ru Ru Ru W Ru, ×8, 10.77, +10.6
Ru W Ru Ru W Ru W Ru Ru W Ru Ru W Ru W Ru, C2, ×2, 10.79, 0.0
W Ru Ru Ru W W W Ru Ru W Ru Ru Ru Ru Ru W, ×8, 10.76, +10.4
Ru W Ru Ru Ru Ru W Ru Ru Ru Ru W W W W Ru, ×4, 10.77, +11.7
W Ru W W W Ru Ru Ru Ru Ru W Ru Ru Ru Ru W, ×4, 10.76, +10.0
W Ru W Ru Ru Ru Ru W Ru Ru W W Ru W Ru Ru, ×8, 10.75, +11.7
Ru Ru W Ru Ru Ru W Ru Ru W W Ru W Ru Ru W, ×8, 10.77, +11.1
Ru Ru W Ru Ru Ru Ru Ru W Ru W W Ru W Ru W, ×8, 10.77, +12.0
W Ru W Ru Ru Ru Ru W Ru Ru Ru W W Ru Ru W, ×8, 10.74, +12.1
Ru Ru Ru Ru W Ru W Ru Ru W W Ru W Ru Ru W, ×8, 10.76, +9.7
W Ru W W Ru Ru Ru Ru W Ru W W Ru Ru Ru Ru, C2, ×2, 10.79, 0.0
W Ru Ru W W W W Ru Ru Ru Ru Ru Ru Ru W Ru, ×8, 10.76, +12.1
Ru W W Ru Ru W Ru Ru W Ru W W Ru Ru Ru Ru, ×8, 10.76, +11.3
Ru Ru Ru Ru W W W Ru Ru W Ru Ru W Ru Ru W, ×8, 10.75, +12.0
Ru Ru W W W Ru Ru Ru Ru W Ru Ru W Ru W Ru, ×8, 10.77, +9.0
Ru Ru Ru Ru W Ru W Ru Ru W Ru W W Ru Ru W, ×8, 10.74, +11.1
W Ru W Ru Ru Ru Ru W Ru Ru W Ru W Ru Ru W, ×8, 10.76, +6.2
W Ru W Ru Ru Ru Ru W W Ru Ru Ru W Ru Ru W, ×8, 10.76, +7.5
W Ru Ru Ru Ru W W W Ru Ru W Ru Ru Ru Ru W, ×8, 10.77, +7.2
Ru W Ru Ru W W W Ru Ru Ru Ru W Ru Ru W Ru, ×4, 10.76, +8.6
W Ru Ru Ru W Ru W Ru Ru Ru Ru W W Ru Ru W, ×8, 10.74, +9.5
Ru Ru W Ru Ru Ru Ru W Ru W W Ru W Ru Ru W, ×8, 10.76, +11.1
Ru Ru W W W Ru Ru Ru Ru Ru W W Ru W Ru Ru, ×8, 10.74, +11.4
W Ru W W Ru Ru Ru Ru Ru W W Ru W Ru Ru Ru, ×8, 10.78, +9.8
W Ru Ru Ru W Ru Ru W Ru W W Ru Ru Ru Ru W, ×8, 10.75, +12.1
W Ru W Ru Ru Ru Ru W Ru W W Ru Ru Ru Ru W, ×8, 10.78, +9.6
Ru Ru Ru W Ru W Ru Ru W Ru W W Ru Ru W Ru, ×8, 10.76, +11.2
W Ru W Ru W Ru Ru W Ru Ru W Ru Ru Ru Ru W, ×8, 10.76, +7.9
Ru W W Ru Ru W Ru W Ru Ru W W Ru Ru Ru Ru, ×8, 10.74, +9.2
Ru Ru Ru Ru W Ru W Ru Ru W Ru Ru W Ru W W, ×8, 10.77, +7.8
W Ru Ru Ru W Ru W Ru Ru W Ru Ru Ru W Ru W, ×8, 10.77, +11.1
Ru Ru W W Ru Ru Ru Ru W Ru W W Ru Ru Ru W, ×8, 10.78, +8.6
W Ru Ru Ru Ru Ru W Ru Ru W Ru W W Ru Ru W, ×8, 10.76, +11.9
Ru Ru W Ru W Ru Ru W Ru Ru W Ru W Ru Ru W, ×4, 10.74, +10.1
Ru W Ru Ru W Ru W Ru Ru Ru Ru Ru W Ru W W, ×8, 10.76, +8.2
W Ru Ru W W Ru W Ru Ru W Ru Ru W Ru Ru Ru, ×8, 10.77, +7.3
W Ru W Ru Ru Ru Ru W W Ru W W Ru Ru Ru Ru, ×4, 10.80, +7.2
Ru W W Ru Ru Ru Ru Ru W Ru W W Ru W Ru Ru, ×8, 10.77, +12.2
W Ru Ru Ru Ru Ru Ru W W W Ru Ru W Ru Ru W, ×8, 10.76, +12.1
Ru Ru W Ru Ru Ru W W Ru Ru W Ru W Ru Ru W, ×8, 10.76, +12.1
W Ru W W W Ru Ru Ru Ru W Ru Ru W Ru Ru Ru, ×8, 10.77, +9.3
Ru Ru Ru Ru W Ru W Ru Ru Ru W Ru W Ru W W, ×8, 10.76, +11.9
Ru W Ru Ru W Ru W Ru Ru W Ru Ru Ru W W Ru, ×4, 10.80, +6.9
W Ru Ru Ru W Ru W W Ru Ru W Ru Ru Ru Ru W, ×8, 10.76, +10.3
W Ru W Ru Ru Ru W W Ru Ru W Ru Ru Ru Ru W, ×8, 10.78, +10.3
W Ru Ru Ru W W W Ru Ru Ru Ru Ru Ru Ru W W, ×8, 10.74, +11.9
W Ru Ru Ru W W W W Ru Ru Ru Ru Ru Ru Ru W, ×8, 10.74, +11.6
Ru Ru W Ru W Ru Ru W Ru W Ru Ru W Ru Ru W, ×8, 10.74, +10.3
W Ru Ru Ru Ru Ru W Ru Ru Ru W W W Ru Ru W, ×8, 10.78, +11.1
Ru Ru Ru W W Ru W Ru Ru W W Ru W Ru Ru Ru, ×8, 10.75, +11.0
W Ru Ru Ru Ru W Ru W Ru Ru W Ru W Ru Ru W, ×4, 10.74, +11.9
W W Ru Ru W Ru W Ru Ru W Ru Ru W Ru Ru Ru, ×8, 10.78, +10.7
Ru Ru Ru Ru W W W Ru Ru W Ru Ru Ru Ru W W, ×8, 10.76, +12.1
W Ru Ru Ru Ru Ru W Ru Ru Ru W Ru W W Ru W, ×8, 10.76, +8.9
W Ru W W Ru Ru Ru W Ru Ru W Ru Ru Ru Ru W, ×8, 10.80, +11.8
W Ru Ru W Ru Ru W Ru Ru W W Ru W Ru Ru Ru, ×8, 10.78, +10.3
W Ru W Ru Ru Ru Ru W Ru W Ru Ru W Ru Ru W, ×8, 10.77, +11.1
Ru W Ru Ru W Ru Ru Ru W W Ru Ru Ru W W Ru, ×8, 10.80, +12.4
Ru Ru Ru W W Ru Ru W Ru W Ru Ru W Ru W Ru, C2, ×4, 10.73, +11.8
W Ru Ru Ru W W Ru W Ru Ru W Ru Ru Ru Ru W, ×8, 10.74, +10.6
Ru W Ru Ru W Ru Ru W Ru W Ru Ru W Ru Ru W, ×4, 10.74, +10.1
Ru W Ru Ru W W Ru Ru Ru W Ru Ru Ru W W Ru, ×8, 10.80, +11.8

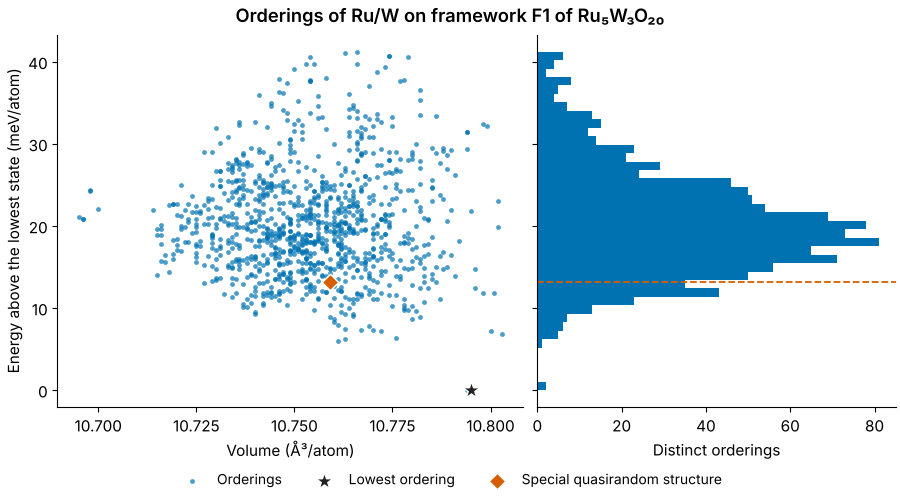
The 1,066 distinct orderings of Ru/W in the 56-atom cell of framework F1 lie from 0.0 to +41.2 meV/atom once relaxed. The special quasirandom structure lies at +13.2. The mean over all arrangements is +20.2.
